# Bound pairs of defects: Mg5Sn4O2F14, polymorph F1

The nominal charges in Mg5Sn4O2F14 are Mg +2, Sn +2, O -2 and F -1.

Defects of opposite charge attract, and two antisites that undo each other can sit side by side. So the cheapest neutral exchanges or pairs of vacancies were put in one cell and relaxed, the first on its chosen site and the second on the nearest site of its kind. A vacancy near its own interstitial wasn't tried. Such a pair may heal, but where it doesn't it can be much cheaper than the two apart. Such a cell is neutral, but its dipole still meets its images. That is taken away as for two point charges, of the size that the two have when apart, in the static permittivity, and half of it joins the error bar, taken at their nominal charges if those are larger.

The supercell of 100 atoms, the settings of VASP's r²SCAN+rVV10, the formation energy and the crystal's chemical potentials are those of the native point defects. There the perfect cell's energy was −981.8902 eV, and HSE06's band edges gave E_v = 2.742 eV and a gap of 2.87 eV.

## The Mg-on-Sn antisite with the Sn-on-Mg antisite

The two sites are 3.79 Å apart in the perfect crystal. VASP printed this energy after each step of the relaxation, in eV, and then these last iterations.

```
   1 F= -.97425924E+03 E0= -.97425922E+03  d E =-.388639E-04
   1 F= -.97726718E+03 E0= -.97726718E+03  d E =-.977267E+03
   2 F= -.97905913E+03 E0= -.97905913E+03  d E =-.979059E+03
   3 F= -.97951549E+03 E0= -.97951549E+03  d E =-.979515E+03
   4 F= -.97970582E+03 E0= -.97970582E+03  d E =-.979706E+03
   5 F= -.97987481E+03 E0= -.97987481E+03  d E =-.979875E+03
   6 F= -.97998953E+03 E0= -.97998953E+03  d E =-.979990E+03
   7 F= -.98007656E+03 E0= -.98007656E+03  d E =-.980077E+03
   8 F= -.98023936E+03 E0= -.98023936E+03  d E =-.980239E+03
   9 F= -.98038822E+03 E0= -.98038822E+03  d E =-.980388E+03
  10 F= -.98051062E+03 E0= -.98051062E+03  d E =-.980511E+03
  11 F= -.98064386E+03 E0= -.98064386E+03  d E =-.980644E+03
  12 F= -.98079080E+03 E0= -.98079080E+03  d E =-.980791E+03
  13 F= -.98091826E+03 E0= -.98091826E+03  d E =-.980918E+03
  14 F= -.98103023E+03 E0= -.98103023E+03  d E =-.981030E+03
  15 F= -.98110341E+03 E0= -.98110341E+03  d E =-.981103E+03
  16 F= -.98116742E+03 E0= -.98116742E+03  d E =-.981167E+03
  17 F= -.98120736E+03 E0= -.98120736E+03  d E =-.981207E+03
  18 F= -.98123534E+03 E0= -.98123534E+03  d E =-.981235E+03
  19 F= -.98126038E+03 E0= -.98126038E+03  d E =-.981260E+03
  20 F= -.98127609E+03 E0= -.98127609E+03  d E =-.981276E+03
  21 F= -.98130082E+03 E0= -.98130082E+03  d E =-.981301E+03
  22 F= -.98133658E+03 E0= -.98133658E+03  d E =-.981337E+03
  23 F= -.98132614E+03 E0= -.98132614E+03  d E =-.981326E+03
  24 F= -.98137900E+03 E0= -.98137900E+03  d E =-.981379E+03
  25 F= -.98139138E+03 E0= -.98139138E+03  d E =-.981391E+03
  26 F= -.98139880E+03 E0= -.98139880E+03  d E =-.981399E+03
  27 F= -.98139791E+03 E0= -.98139791E+03  d E =-.981398E+03
  28 F= -.98140513E+03 E0= -.98140513E+03  d E =-.981405E+03
  29 F= -.98140742E+03 E0= -.98140742E+03  d E =-.981407E+03
   1 F= -.98140887E+03 E0= -.98140887E+03  d E =-.863658E-17

       N       E                     dE             d eps       ncg     rms          rms(c)
...
DAV:   2    -0.981446018239E+03    0.55979E-01   -0.31019E-01   776   0.151E+00    0.131E+00
DAV:   3    -0.981406012545E+03    0.40006E-01   -0.99142E-02   904   0.113E+00    0.398E-01
DAV:   4    -0.981409740731E+03   -0.37282E-02   -0.50463E-02   792   0.525E-01    0.293E-01
DAV:   5    -0.981408913158E+03    0.82757E-03   -0.11281E-02   800   0.363E-01    0.116E-01
DAV:   6    -0.981409023908E+03   -0.11075E-03   -0.22306E-03   720   0.110E-01    0.106E-01
DAV:   7    -0.981408868892E+03    0.15502E-03   -0.11853E-03   648   0.127E-01
   1 F= -.98140887E+03 E0= -.98140887E+03  d E =-.863658E-17

  free  energy   TOTEN  =      -981.40886889 eV
  energy  without entropy=     -981.40886889  energy(sigma->0) =     -981.40886889
```

With the other k-point the same atoms gave this.

```
   1 F= -.98141966E+03 E0= -.98141966E+03  d E =-.875411E-22
```

Among the native defects, the two relaxed states gave these values.

| State | E_defect − E_perfect (eV) | Far atoms' constant (V) | E_corr (eV) | E_f against the pure elements, at E_F = 0 (eV) |
|---|---|---|---|---|
| Mg-on-Sn antisite at 0 | 16.213 | 0.000 | 0.000 | −4.10 |
| Sn-on-Mg antisite at 0 | −15.651 | 0.000 | 0.000 | 4.66 |

The pair's cell lies −981.4089 − (−981.8902) = 0.481 eV from the perfect one, and its largest force ended at 0.052 eV/Å. The relaxation and the second sampling of k took 47 min of wall time on 16 CPU cores. Far apart the two are cheapest at charges 0 and 0, where they cost (16.213) + (0.000) + (−15.651) + (0.000) = 0.561 eV, counting each one's difference and its correction. Their binding energy is 0.561 − (0.481) = 0.08 ± 0.01 eV, where a positive value means that they attract. The error bar covers the k-points, the corrections and the three relaxations, and leaves out strain between images and the functional. An exchange adds and removes nothing, so the pair costs 0.48 eV under any conditions.

## The F-on-O antisite with the O-on-F antisite

The two sites are 2.84 Å apart in the perfect crystal. VASP printed this energy after each step of the relaxation, in eV, and then these last iterations.

```
   1 F= -.97925435E+03 E0= -.97925435E+03  d E =-.221100E-39
   1 F= -.98050211E+03 E0= -.98050211E+03  d E =-.980502E+03
   2 F= -.98070389E+03 E0= -.98070389E+03  d E =-.980704E+03
   3 F= -.98082447E+03 E0= -.98082447E+03  d E =-.980824E+03
   4 F= -.98087594E+03 E0= -.98087594E+03  d E =-.980876E+03
   5 F= -.98089992E+03 E0= -.98089992E+03  d E =-.980900E+03
   6 F= -.98092082E+03 E0= -.98092082E+03  d E =-.980921E+03
   7 F= -.98093473E+03 E0= -.98093473E+03  d E =-.980935E+03
   8 F= -.98094754E+03 E0= -.98094754E+03  d E =-.980948E+03
   9 F= -.98096024E+03 E0= -.98096024E+03  d E =-.980960E+03
  10 F= -.98097349E+03 E0= -.98097349E+03  d E =-.980973E+03
  11 F= -.98098680E+03 E0= -.98098680E+03  d E =-.980987E+03
  12 F= -.98100738E+03 E0= -.98100738E+03  d E =-.981007E+03
  13 F= -.98101702E+03 E0= -.98101702E+03  d E =-.981017E+03
  14 F= -.98102058E+03 E0= -.98102058E+03  d E =-.981021E+03
  15 F= -.98104387E+03 E0= -.98104387E+03  d E =-.981044E+03
  16 F= -.98104825E+03 E0= -.98104825E+03  d E =-.981048E+03
  17 F= -.98105287E+03 E0= -.98105287E+03  d E =-.981053E+03
  18 F= -.98105551E+03 E0= -.98105551E+03  d E =-.981056E+03
  19 F= -.98105417E+03 E0= -.98105417E+03  d E =-.981054E+03
  20 F= -.98105879E+03 E0= -.98105879E+03  d E =-.981059E+03
  21 F= -.98105736E+03 E0= -.98105736E+03  d E =-.981057E+03
  22 F= -.98106037E+03 E0= -.98106037E+03  d E =-.981060E+03
   1 F= -.98106062E+03 E0= -.98106062E+03  d E =-.159113E-20

       N       E                     dE             d eps       ncg     rms          rms(c)
...
DAV:   4    -0.981063682335E+03   -0.15023E-01   -0.21192E-01   848   0.116E+00    0.550E-01
DAV:   5    -0.981060874437E+03    0.28079E-02   -0.28939E-02   888   0.615E-01    0.264E-01
DAV:   6    -0.981061727355E+03   -0.85292E-03   -0.16886E-02   888   0.353E-01    0.254E-01
DAV:   7    -0.981061223727E+03    0.50363E-03   -0.17024E-03   776   0.171E-01    0.200E-01
DAV:   8    -0.981060574060E+03    0.64967E-03   -0.95260E-03   712   0.359E-01    0.909E-02
DAV:   9    -0.981060617038E+03   -0.42979E-04   -0.17167E-03   704   0.119E-01
   1 F= -.98106062E+03 E0= -.98106062E+03  d E =-.159113E-20

  free  energy   TOTEN  =      -981.06061704 eV
  energy  without entropy=     -981.06061704  energy(sigma->0) =     -981.06061704
```

With the other k-point the same atoms gave this.

```
   1 F= -.98105207E+03 E0= -.98105207E+03  d E =-.262823E-31
```

Among the native defects, the two relaxed states gave these values.

| State | E_defect − E_perfect (eV) | Far atoms' constant (V) | E_corr (eV) | E_f against the pure elements, at E_F = 0 (eV) |
|---|---|---|---|---|
| F-on-O antisite at +1 | −1.969 | 0.032 | 0.142 | −1.90 |
| O-on-F antisite at −1 | 2.282 | −0.053 | 0.121 | 2.48 |

The pair's cell lies −981.0606 − (−981.8902) = 0.830 eV from the perfect one, and its largest force ended at 0.041 eV/Å. The relaxation and the second sampling of k took 41 min of wall time on 16 CPU cores. Far apart the two are cheapest at charges +1 and −1, where they cost (−1.969) + (0.142) + (2.282) + (0.121) = 0.576 eV, counting each one's difference and its correction. Two such point charges attract by 0.474 eV among their images and by 0.477 eV alone, so −0.003 eV is added to the pair's cell. Their binding energy is 0.576 − (0.826) = −0.25 ± 0.15 eV, where a positive value means that they attract. The error bar covers the k-points, the corrections and the three relaxations, and leaves out strain between images and the functional. An exchange adds and removes nothing, so the pair costs 0.83 eV under any conditions.

## The Mg vacancy with the O vacancy

The two sites are 6.11 Å apart in the perfect crystal. VASP printed this energy after each step of the relaxation, in eV, and then these last iterations.

```
   1 F= -.95891889E+03 E0= -.95891889E+03  d E =-.733100E-28
   1 F= -.96121975E+03 E0= -.96121975E+03  d E =-.961220E+03
   2 F= -.96257269E+03 E0= -.96257269E+03  d E =-.962573E+03
   3 F= -.96349439E+03 E0= -.96349439E+03  d E =-.963494E+03
   4 F= -.96362922E+03 E0= -.96362922E+03  d E =-.963629E+03
   5 F= -.96374240E+03 E0= -.96374240E+03  d E =-.963742E+03
   6 F= -.96382023E+03 E0= -.96382023E+03  d E =-.963820E+03
   7 F= -.96389132E+03 E0= -.96389132E+03  d E =-.963891E+03
   8 F= -.96397953E+03 E0= -.96397953E+03  d E =-.963980E+03
   9 F= -.96405004E+03 E0= -.96405004E+03  d E =-.964050E+03
  10 F= -.96411035E+03 E0= -.96411035E+03  d E =-.964110E+03
  11 F= -.96414620E+03 E0= -.96414620E+03  d E =-.964146E+03
  12 F= -.96416597E+03 E0= -.96416597E+03  d E =-.964166E+03
  13 F= -.96418216E+03 E0= -.96418216E+03  d E =-.964182E+03
  14 F= -.96418732E+03 E0= -.96418732E+03  d E =-.964187E+03
  15 F= -.96419060E+03 E0= -.96419060E+03  d E =-.964191E+03
  16 F= -.96419364E+03 E0= -.96419364E+03  d E =-.964194E+03
  17 F= -.96419446E+03 E0= -.96419446E+03  d E =-.964194E+03
  18 F= -.96419503E+03 E0= -.96419503E+03  d E =-.964195E+03
   1 F= -.96419581E+03 E0= -.96419581E+03  d E =-.701016E-33

       N       E                     dE             d eps       ncg     rms          rms(c)
...
DAV:   2    -0.964239287518E+03    0.55589E-01   -0.43177E-01   832   0.196E+00    0.138E+00
DAV:   3    -0.964193347528E+03    0.45940E-01   -0.80887E-02   936   0.150E+00    0.502E-01
DAV:   4    -0.964196406515E+03   -0.30590E-02   -0.75138E-02   896   0.811E-01    0.325E-01
DAV:   5    -0.964195651844E+03    0.75467E-03   -0.15479E-02   824   0.436E-01    0.167E-01
DAV:   6    -0.964195882093E+03   -0.23025E-03   -0.55999E-03   752   0.201E-01    0.112E-01
DAV:   7    -0.964195807890E+03    0.74204E-04   -0.65187E-04   552   0.126E-01
   1 F= -.96419581E+03 E0= -.96419581E+03  d E =-.701016E-33

  free  energy   TOTEN  =      -964.19580789 eV
  energy  without entropy=     -964.19580789  energy(sigma->0) =     -964.19580789
```

With the other k-point the same atoms gave this.

```
   1 F= -.96419367E+03 E0= -.96419367E+03  d E =-.187247E-38
```

Among the native defects, the two relaxed states gave these values.

| State | E_defect − E_perfect (eV) | Far atoms' constant (V) | E_corr (eV) | E_f against the pure elements, at E_F = 0 (eV) |
|---|---|---|---|---|
| Mg vacancy at −2 | 16.173 | 0.089 | 0.876 | 7.54 |
| O vacancy at +2 | 1.391 | 0.084 | 0.528 | 1.73 |

The pair's cell lies −964.1958 − (−981.8902) = 17.694 eV from the perfect one, and its largest force ended at 0.107 eV/Å. The relaxation and the second sampling of k took 28 min of wall time on 16 CPU cores. Far apart the two are cheapest at charges −2 and +2, where they cost (16.173) + (0.876) + (1.391) + (0.528) = 18.969 eV, counting each one's difference and its correction. Two such point charges attract by 0.970 eV among their images and by 0.894 eV alone, so +0.076 eV is added to the pair's cell. Their binding energy is 18.969 − (17.770) = 1.20 ± 0.25 eV, where a positive value means that they attract. The error bar covers the k-points, the corrections and the three relaxations, and leaves out strain between images and the functional. With the removed atoms returned to their reservoirs, the pair costs 0.81 eV when fixed by the rival phases.

At the undoped crystal's Fermi level at 600 K a lone defect can take another charge. In their lowest charges there, the two cost 1.71 eV when fixed by the rival phases, so against those the neutral pair is bound by 0.89 eV. A charged pair wasn't tried, and could bind more.

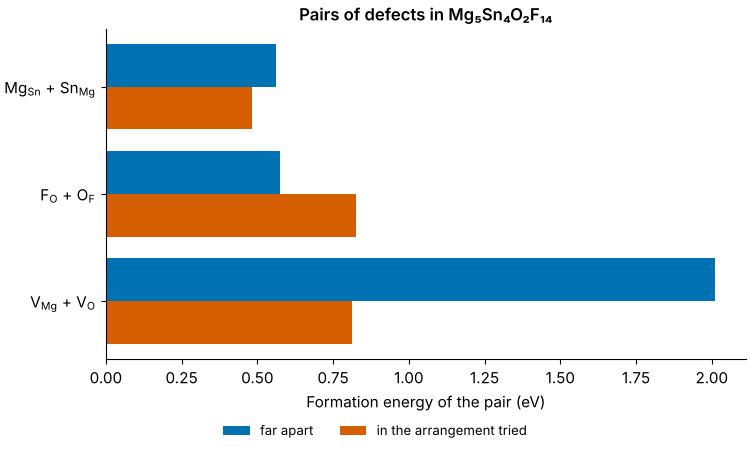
Each neutral pair's formation energy with its two defects far apart, and with the second on the nearest site of its kind to the first one's chosen site, which needn't be the closest pair in the crystal. The difference is their binding energy. A subscript is the site.

One arrangement of each pair was tried: the first defect on its chosen site, and the second on the nearest to that, which needn't be its own best. Another may bind more strongly.
